# The melt: density, structure, diffusion, conductivity and viscosity: BaSrMo3PbO9, polymorph F1

The nominal charges in BaSrMo3PbO9 are Ba +2, Sr +2, Mo +4, Pb +2 and O -2.

Classical molecular dynamics of the melt in a learned interatomic potential, with diffusion from mean squared displacements and viscosity from the Green–Kubo relation. A melt has no memory of a polymorph, so this holds for the composition. The box holds 480 atoms for 82 ps, so the melt cannot part into two liquids or lose a gas as a real one might, and diffusion in so small a box is somewhat too slow. The nuclei are classical, and the potential has no explicit electrons.

A box of 480 atoms was melted at 3160 K and drawn out into a cube. Copies were run at 1.05, 1.2 and 1.35 times 2160 K, from which a slab of polymorph F1 showed signs of melting beside its melt in the runs on the crystal. The melting point may lie well below that. Each settled for 12 ps and was measured for 20 ps at zero pressure, and then ran for 50 ps at its mean volume with a weak thermostat. The time step was 2 fs.

A run is left out if it swelled to over 2.5 times the volume of the crystal at rest, as when something boils off, or if its volume drifted steadily by over 6% from the first three tenths of the measured stretch to the last three. So is any run hotter than one that swelled.

| T (K) | Volume over the crystal's | Drift (%) | Kept |
| --- | --- | --- | --- |
| 2270 | 1.72 ± 0.03 | 4.0 | yes |
| 2590 | 1.79 ± 0.02 | -0.1 | yes |
| 2920 | 1.90 ± 0.03 | -2.1 | yes |

At 2270 K the volume still changed by over 3%, so the values there are rough.

## Density and heat capacity

The enthalpy is measured from the crystal at rest, whose volume is 12.66 Å³ per atom. Errors are from five blocks, and are doubled, since a melt's blocks are correlated. The density is 1.66054 × 57.599/V, where 57.599 is the mean atomic mass.

| T set (K) | T found (K) | Enthalpy (meV/atom) | V (Å³/atom) | Density (g/cm³) |
| --- | --- | --- | --- | --- |
| 2270 | 2264 | 844.3 ± 8.1 | 21.73 ± 0.36 | 4.401 ± 0.074 |
| 2590 | 2562 | 964.0 ± 13.6 | 22.72 ± 0.19 | 4.210 ± 0.036 |
| 2920 | 2913 | 1099.1 ± 11.0 | 24.01 ± 0.33 | 3.983 ± 0.055 |

A melt that is still settling, or boiling, shows a drift. These are successive tenths of each measured stretch, as the enthalpy and V.

| Tenth | 2270 K | 2590 K | 2920 K |
| --- | --- | --- | --- |
| 1 | 847.0, 21.17 | 982.0, 22.78 | 1102.2, 25.07 |
| 2 | 855.1, 21.48 | 992.3, 23.02 | 1091.5, 24.06 |
| 3 | 839.0, 21.35 | 955.1, 22.13 | 1075.3, 23.64 |
| 4 | 830.7, 21.56 | 962.5, 23.10 | 1117.3, 24.71 |
| 5 | 839.1, 21.54 | 974.6, 22.97 | 1072.5, 24.64 |
| 6 | 863.5, 21.73 | 964.1, 22.98 | 1095.1, 23.24 |
| 7 | 831.0, 21.92 | 950.5, 22.36 | 1079.3, 23.51 |
| 8 | 836.8, 21.90 | 943.3, 22.53 | 1121.3, 23.80 |
| 9 | 838.6, 22.33 | 954.9, 22.47 | 1112.4, 23.72 |
| 10 | 862.4, 22.37 | 960.1, 22.87 | 1123.8, 23.73 |

A straight line's slope is Σ (T − T̄) y / Σ (T − T̄)², with the temperatures found, and its error is from the points' errors or their scatter, whichever is larger. With y = ln V the expansion is 32.44/211069 = 154 ± 33 × 10⁻⁶/K, and with y the enthalpy the heat capacity is 82799/211069 = 0.3923 meV/K per atom, or 4.55 ± 0.25 k.

## Structure

g(r) is the density of one element's atoms at a distance r from another's, over their mean density. It was gathered in steps of 0.05 Å, and is printed in steps of 0.1 Å from the first that isn't empty.

At 2270 K:

| r (Å) | Mo–Mo | Mo–Sr | Mo–Ba | Mo–Pb | Mo–O | Sr–Sr | Sr–Ba | Sr–Pb | Sr–O | Ba–Ba | Ba–Pb | Ba–O | Pb–Pb | Pb–O | O–O |
| --- | --- | --- | --- | --- | --- | --- | --- | --- | --- | --- | --- | --- | --- | --- | --- |
| 1.55 | 0 | 0 | 0 | 0 | 0.14 | 0 | 0 | 0 | 0 | 0 | 0 | 0 | 0 | 0 | 0 |
| 1.65 | 0 | 0 | 0 | 0 | 3.51 | 0 | 0 | 0 | 0 | 0 | 0 | 0 | 0 | 0 | 0 |
| 1.75 | 0 | 0 | 0 | 0 | 10.43 | 0 | 0 | 0 | 0 | 0 | 0 | 0 | 0 | 0 | 0 |
| 1.85 | 0 | 0 | 0 | 0 | 8.14 | 0 | 0 | 0 | 0 | 0 | 0 | 0 | 0 | 0.01 | 0 |
| 1.95 | 0 | 0 | 0 | 0 | 3.75 | 0 | 0 | 0 | 0.04 | 0 | 0 | 0 | 0 | 0.05 | 0 |
| 2.05 | 0 | 0 | 0 | 0 | 1.79 | 0 | 0 | 0 | 0.28 | 0 | 0 | 0.02 | 0 | 0.17 | 0.01 |
| 2.15 | 0.09 | 0 | 0 | 0 | 1.07 | 0 | 0 | 0 | 0.92 | 0 | 0 | 0.16 | 0 | 0.33 | 0.04 |
| 2.25 | 0.29 | 0 | 0 | 0 | 0.61 | 0 | 0 | 0 | 2.13 | 0 | 0 | 0.55 | 0 | 0.42 | 0.11 |
| 2.35 | 0.76 | 0 | 0 | 0 | 0.41 | 0 | 0 | 0 | 3.04 | 0 | 0 | 1.38 | 0 | 0.53 | 0.30 |
| 2.45 | 1.45 | 0 | 0 | 0.02 | 0.29 | 0 | 0 | 0 | 3.35 | 0 | 0 | 2.10 | 0.04 | 0.54 | 0.59 |
| 2.55 | 1.84 | 0 | 0 | 0.13 | 0.23 | 0 | 0 | 0 | 3.11 | 0 | 0 | 2.57 | 0.22 | 0.53 | 1.08 |
| 2.65 | 2.33 | 0 | 0 | 0.31 | 0.19 | 0 | 0 | 0.01 | 2.68 | 0 | 0 | 2.68 | 0.99 | 0.55 | 1.61 |
| 2.75 | 2.39 | 0.01 | 0 | 0.62 | 0.20 | 0 | 0 | 0 | 2.18 | 0 | 0 | 2.68 | 2.71 | 0.54 | 2.12 |
| 2.85 | 2.21 | 0.05 | 0.01 | 0.79 | 0.21 | 0 | 0 | 0.01 | 1.78 | 0 | 0.01 | 2.25 | 5.36 | 0.53 | 2.41 |
| 2.95 | 2.02 | 0.19 | 0.03 | 0.95 | 0.25 | 0.02 | 0 | 0.04 | 1.41 | 0 | 0.01 | 1.86 | 7.83 | 0.56 | 2.30 |
| 3.05 | 1.64 | 0.45 | 0.09 | 0.98 | 0.32 | 0.06 | 0 | 0.08 | 1.17 | 0 | 0.03 | 1.56 | 9.18 | 0.59 | 2.00 |
| 3.15 | 1.34 | 0.90 | 0.30 | 0.96 | 0.39 | 0.07 | 0.03 | 0.13 | 1.01 | 0 | 0.11 | 1.37 | 9.66 | 0.57 | 1.63 |
| 3.25 | 1.19 | 1.47 | 0.71 | 0.94 | 0.46 | 0.12 | 0.07 | 0.24 | 0.91 | 0.04 | 0.22 | 1.15 | 9.05 | 0.57 | 1.32 |
| 3.35 | 0.96 | 1.96 | 1.10 | 0.99 | 0.55 | 0.17 | 0.07 | 0.30 | 0.81 | 0.06 | 0.34 | 0.99 | 8.53 | 0.57 | 1.11 |
| 3.45 | 0.89 | 2.26 | 1.67 | 0.99 | 0.64 | 0.24 | 0.14 | 0.38 | 0.74 | 0.07 | 0.39 | 0.92 | 7.04 | 0.59 | 0.99 |
| 3.55 | 0.78 | 2.56 | 2.08 | 0.93 | 0.71 | 0.50 | 0.26 | 0.49 | 0.74 | 0.14 | 0.58 | 0.85 | 6.25 | 0.61 | 0.94 |
| 3.65 | 0.75 | 2.66 | 2.17 | 0.97 | 0.79 | 0.63 | 0.41 | 0.54 | 0.71 | 0.22 | 0.58 | 0.82 | 5.09 | 0.59 | 0.88 |
| 3.75 | 0.80 | 2.82 | 2.38 | 0.96 | 0.85 | 0.85 | 0.57 | 0.49 | 0.74 | 0.17 | 0.64 | 0.74 | 4.65 | 0.58 | 0.88 |
| 3.85 | 0.75 | 2.74 | 2.55 | 0.96 | 0.91 | 1.22 | 0.73 | 0.53 | 0.73 | 0.39 | 0.72 | 0.75 | 3.93 | 0.64 | 0.82 |
| 3.95 | 0.72 | 2.69 | 2.62 | 1.00 | 0.96 | 1.10 | 0.87 | 0.55 | 0.82 | 0.70 | 0.78 | 0.78 | 3.34 | 0.61 | 0.82 |
| 4.05 | 0.80 | 2.46 | 2.56 | 0.90 | 1.03 | 1.26 | 1.13 | 0.63 | 0.86 | 0.81 | 0.78 | 0.81 | 3.04 | 0.64 | 0.83 |
| 4.15 | 0.84 | 2.14 | 2.37 | 0.88 | 1.07 | 1.47 | 1.23 | 0.58 | 0.92 | 0.84 | 0.79 | 0.79 | 3.02 | 0.64 | 0.84 |
| 4.25 | 0.94 | 1.73 | 2.09 | 0.87 | 1.11 | 1.71 | 1.41 | 0.55 | 0.99 | 0.92 | 0.74 | 0.88 | 2.88 | 0.64 | 0.81 |
| 4.35 | 0.97 | 1.42 | 1.80 | 0.86 | 1.13 | 1.56 | 1.45 | 0.53 | 1.03 | 1.08 | 0.85 | 0.92 | 2.78 | 0.64 | 0.84 |
| 4.45 | 1.00 | 1.16 | 1.60 | 0.85 | 1.15 | 1.51 | 1.42 | 0.62 | 1.18 | 1.24 | 0.78 | 0.95 | 2.62 | 0.66 | 0.86 |
| 4.55 | 1.07 | 0.99 | 1.28 | 0.87 | 1.15 | 1.55 | 1.44 | 0.58 | 1.20 | 1.33 | 0.66 | 1.09 | 2.66 | 0.66 | 0.89 |
| 4.65 | 1.13 | 0.83 | 1.04 | 0.85 | 1.15 | 1.34 | 1.46 | 0.62 | 1.28 | 1.48 | 0.78 | 1.12 | 2.28 | 0.67 | 0.91 |
| 4.75 | 1.14 | 0.71 | 0.90 | 0.88 | 1.14 | 1.36 | 1.53 | 0.54 | 1.38 | 1.31 | 0.72 | 1.21 | 2.21 | 0.70 | 0.94 |
| 4.85 | 1.20 | 0.65 | 0.81 | 0.92 | 1.09 | 1.16 | 1.51 | 0.59 | 1.41 | 1.29 | 0.70 | 1.20 | 2.19 | 0.70 | 0.99 |
| 4.95 | 1.23 | 0.61 | 0.76 | 0.92 | 1.05 | 1.24 | 1.38 | 0.47 | 1.40 | 1.31 | 0.77 | 1.31 | 2.53 | 0.73 | 1.01 |
| 5.05 | 1.25 | 0.61 | 0.64 | 0.96 | 1.04 | 1.24 | 1.23 | 0.58 | 1.41 | 1.34 | 0.73 | 1.35 | 2.19 | 0.76 | 1.06 |
| 5.15 | 1.24 | 0.61 | 0.63 | 0.93 | 1.00 | 1.16 | 1.20 | 0.50 | 1.37 | 1.34 | 0.76 | 1.33 | 2.41 | 0.74 | 1.08 |
| 5.25 | 1.25 | 0.57 | 0.60 | 0.94 | 1.00 | 1.16 | 1.24 | 0.62 | 1.29 | 1.20 | 0.67 | 1.32 | 2.36 | 0.77 | 1.11 |
| 5.35 | 1.22 | 0.59 | 0.57 | 0.91 | 0.96 | 1.03 | 1.17 | 0.55 | 1.21 | 1.22 | 0.75 | 1.27 | 2.52 | 0.76 | 1.12 |
| 5.45 | 1.25 | 0.63 | 0.62 | 0.92 | 0.98 | 1.04 | 1.10 | 0.62 | 1.13 | 1.28 | 0.73 | 1.25 | 2.42 | 0.79 | 1.12 |
| 5.55 | 1.22 | 0.64 | 0.65 | 0.96 | 0.98 | 1.06 | 1.07 | 0.55 | 1.05 | 1.20 | 0.71 | 1.15 | 2.40 | 0.79 | 1.12 |
| 5.65 | 1.28 | 0.73 | 0.60 | 1.01 | 0.99 | 1.04 | 1.02 | 0.58 | 0.99 | 1.06 | 0.74 | 1.07 | 2.29 | 0.81 | 1.12 |
| 5.75 | 1.23 | 0.73 | 0.65 | 0.98 | 1.00 | 0.97 | 0.98 | 0.59 | 0.93 | 1.05 | 0.66 | 1.02 | 2.48 | 0.79 | 1.11 |
| 5.85 | 1.22 | 0.76 | 0.73 | 0.98 | 1.01 | 1.16 | 1.04 | 0.59 | 0.90 | 1.00 | 0.72 | 0.98 | 2.40 | 0.83 | 1.11 |
| 5.95 | 1.17 | 0.75 | 0.69 | 0.97 | 1.05 | 1.04 | 1.00 | 0.57 | 0.89 | 0.99 | 0.72 | 0.91 | 2.22 | 0.81 | 1.09 |

At 2590 K:

| r (Å) | Mo–Mo | Mo–Sr | Mo–Ba | Mo–Pb | Mo–O | Sr–Sr | Sr–Ba | Sr–Pb | Sr–O | Ba–Ba | Ba–Pb | Ba–O | Pb–Pb | Pb–O | O–O |
| --- | --- | --- | --- | --- | --- | --- | --- | --- | --- | --- | --- | --- | --- | --- | --- |
| 1.55 | 0 | 0 | 0 | 0 | 0.22 | 0 | 0 | 0 | 0 | 0 | 0 | 0 | 0 | 0 | 0 |
| 1.65 | 0 | 0 | 0 | 0 | 3.74 | 0 | 0 | 0 | 0 | 0 | 0 | 0 | 0 | 0 | 0 |
| 1.75 | 0 | 0 | 0 | 0 | 10.15 | 0 | 0 | 0 | 0 | 0 | 0 | 0 | 0 | 0 | 0 |
| 1.85 | 0 | 0 | 0 | 0 | 8.37 | 0 | 0 | 0 | 0 | 0 | 0 | 0 | 0 | 0.02 | 0 |
| 1.95 | 0 | 0 | 0 | 0 | 4.32 | 0 | 0 | 0 | 0.06 | 0 | 0 | 0 | 0 | 0.06 | 0 |
| 2.05 | 0.02 | 0 | 0 | 0 | 2.18 | 0 | 0 | 0 | 0.35 | 0 | 0 | 0.05 | 0 | 0.19 | 0.02 |
| 2.15 | 0.11 | 0 | 0 | 0 | 1.23 | 0 | 0 | 0 | 1.12 | 0 | 0 | 0.23 | 0 | 0.43 | 0.05 |
| 2.25 | 0.35 | 0 | 0 | 0 | 0.74 | 0 | 0 | 0 | 2.21 | 0 | 0 | 0.71 | 0 | 0.50 | 0.15 |
| 2.35 | 0.79 | 0 | 0 | 0 | 0.49 | 0 | 0 | 0 | 2.86 | 0 | 0 | 1.43 | 0 | 0.60 | 0.33 |
| 2.45 | 1.23 | 0 | 0 | 0.06 | 0.31 | 0 | 0 | 0 | 3.12 | 0 | 0 | 2.17 | 0.04 | 0.63 | 0.69 |
| 2.55 | 1.52 | 0 | 0 | 0.15 | 0.27 | 0 | 0 | 0 | 2.97 | 0 | 0 | 2.50 | 0.25 | 0.60 | 1.14 |
| 2.65 | 1.91 | 0 | 0 | 0.36 | 0.24 | 0 | 0 | 0 | 2.58 | 0 | 0 | 2.63 | 1.33 | 0.64 | 1.65 |
| 2.75 | 1.91 | 0.02 | 0 | 0.73 | 0.23 | 0 | 0 | 0 | 2.07 | 0 | 0 | 2.41 | 2.78 | 0.64 | 2.06 |
| 2.85 | 1.81 | 0.11 | 0.02 | 0.90 | 0.25 | 0 | 0 | 0.04 | 1.66 | 0 | 0.01 | 2.09 | 5.42 | 0.62 | 2.22 |
| 2.95 | 1.71 | 0.25 | 0.06 | 1.01 | 0.28 | 0.03 | 0.01 | 0.08 | 1.35 | 0 | 0.02 | 1.79 | 7.06 | 0.60 | 2.19 |
| 3.05 | 1.39 | 0.58 | 0.19 | 1.16 | 0.33 | 0.01 | 0.02 | 0.22 | 1.13 | 0 | 0.07 | 1.51 | 7.76 | 0.64 | 1.96 |
| 3.15 | 1.21 | 1.13 | 0.41 | 1.06 | 0.41 | 0.04 | 0.05 | 0.24 | 1.02 | 0 | 0.10 | 1.37 | 7.81 | 0.67 | 1.59 |
| 3.25 | 1.12 | 1.61 | 0.71 | 1.13 | 0.47 | 0.22 | 0.06 | 0.43 | 0.91 | 0.05 | 0.22 | 1.13 | 7.74 | 0.66 | 1.33 |
| 3.35 | 1.02 | 1.94 | 1.24 | 1.08 | 0.59 | 0.19 | 0.11 | 0.54 | 0.82 | 0 | 0.33 | 1.03 | 6.77 | 0.66 | 1.11 |
| 3.45 | 0.87 | 2.12 | 1.61 | 1.08 | 0.66 | 0.39 | 0.16 | 0.61 | 0.74 | 0.10 | 0.49 | 0.94 | 5.93 | 0.73 | 0.99 |
| 3.55 | 0.93 | 2.35 | 2.08 | 1.09 | 0.74 | 0.45 | 0.30 | 0.62 | 0.76 | 0.16 | 0.52 | 0.86 | 5.61 | 0.65 | 0.92 |
| 3.65 | 0.90 | 2.58 | 2.11 | 1.12 | 0.79 | 0.72 | 0.47 | 0.78 | 0.75 | 0.33 | 0.62 | 0.82 | 4.85 | 0.69 | 0.88 |
| 3.75 | 0.85 | 2.77 | 2.46 | 1.07 | 0.88 | 0.81 | 0.65 | 0.75 | 0.77 | 0.40 | 0.69 | 0.78 | 4.16 | 0.73 | 0.85 |
| 3.85 | 0.78 | 2.72 | 2.39 | 1.06 | 0.92 | 1.11 | 0.80 | 0.76 | 0.75 | 0.47 | 0.68 | 0.79 | 3.69 | 0.71 | 0.82 |
| 3.95 | 0.76 | 2.50 | 2.39 | 1.01 | 0.96 | 1.14 | 0.90 | 0.87 | 0.82 | 0.64 | 0.77 | 0.79 | 3.43 | 0.72 | 0.83 |
| 4.05 | 0.73 | 2.39 | 2.38 | 1.02 | 1.04 | 1.18 | 0.96 | 0.72 | 0.84 | 0.79 | 0.65 | 0.82 | 2.94 | 0.66 | 0.81 |
| 4.15 | 0.77 | 2.04 | 2.23 | 1.01 | 1.05 | 1.34 | 1.09 | 0.85 | 0.87 | 0.92 | 0.74 | 0.84 | 2.91 | 0.70 | 0.84 |
| 4.25 | 0.77 | 1.75 | 2.07 | 0.94 | 1.09 | 1.30 | 1.24 | 0.85 | 0.93 | 1.10 | 0.74 | 0.91 | 2.57 | 0.72 | 0.81 |
| 4.35 | 0.81 | 1.43 | 1.78 | 0.96 | 1.11 | 1.55 | 1.24 | 0.86 | 1.02 | 1.15 | 0.72 | 0.89 | 2.41 | 0.74 | 0.85 |
| 4.45 | 0.83 | 1.20 | 1.48 | 0.99 | 1.14 | 1.38 | 1.41 | 0.75 | 1.09 | 1.31 | 0.69 | 0.97 | 2.08 | 0.72 | 0.87 |
| 4.55 | 0.84 | 1.06 | 1.35 | 0.90 | 1.12 | 1.22 | 1.27 | 0.81 | 1.16 | 1.36 | 0.72 | 1.03 | 2.29 | 0.77 | 0.88 |
| 4.65 | 0.95 | 0.90 | 1.07 | 0.90 | 1.11 | 1.26 | 1.33 | 0.77 | 1.22 | 1.37 | 0.68 | 1.14 | 2.30 | 0.74 | 0.91 |
| 4.75 | 0.96 | 0.75 | 0.96 | 0.90 | 1.11 | 1.14 | 1.27 | 0.70 | 1.29 | 1.22 | 0.71 | 1.19 | 2.13 | 0.77 | 0.94 |
| 4.85 | 1.06 | 0.70 | 0.87 | 0.89 | 1.08 | 1.31 | 1.26 | 0.76 | 1.32 | 1.42 | 0.71 | 1.22 | 2.09 | 0.83 | 0.96 |
| 4.95 | 1.05 | 0.67 | 0.77 | 0.92 | 1.04 | 1.11 | 1.31 | 0.73 | 1.36 | 1.31 | 0.63 | 1.28 | 2.16 | 0.77 | 1.01 |
| 5.05 | 1.11 | 0.70 | 0.71 | 0.96 | 1.04 | 1.11 | 1.20 | 0.66 | 1.29 | 1.43 | 0.64 | 1.31 | 2.07 | 0.77 | 1.04 |
| 5.15 | 1.13 | 0.64 | 0.68 | 0.87 | 1.01 | 0.96 | 1.24 | 0.75 | 1.30 | 1.35 | 0.61 | 1.32 | 2.15 | 0.82 | 1.06 |
| 5.25 | 1.16 | 0.61 | 0.68 | 0.96 | 0.99 | 1.00 | 1.15 | 0.74 | 1.25 | 1.18 | 0.61 | 1.34 | 2.09 | 0.82 | 1.07 |
| 5.35 | 1.14 | 0.66 | 0.66 | 0.96 | 0.99 | 0.91 | 1.10 | 0.74 | 1.18 | 1.32 | 0.61 | 1.25 | 2.23 | 0.83 | 1.09 |
| 5.45 | 1.17 | 0.70 | 0.65 | 0.93 | 1.02 | 1.05 | 1.11 | 0.70 | 1.09 | 1.25 | 0.58 | 1.18 | 2.26 | 0.85 | 1.10 |
| 5.55 | 1.19 | 0.76 | 0.64 | 1.00 | 0.99 | 0.99 | 1.07 | 0.75 | 1.03 | 1.15 | 0.68 | 1.14 | 2.09 | 0.86 | 1.09 |
| 5.65 | 1.19 | 0.76 | 0.69 | 0.96 | 1.01 | 0.95 | 0.96 | 0.75 | 0.96 | 1.22 | 0.69 | 1.09 | 2.24 | 0.85 | 1.09 |
| 5.75 | 1.19 | 0.75 | 0.71 | 0.99 | 1.00 | 0.91 | 1.11 | 0.71 | 0.94 | 1.12 | 0.71 | 1.01 | 2.25 | 0.84 | 1.08 |
| 5.85 | 1.17 | 0.79 | 0.68 | 0.98 | 1.02 | 0.94 | 1.04 | 0.77 | 0.88 | 1.14 | 0.65 | 0.97 | 2.25 | 0.86 | 1.08 |
| 5.95 | 1.14 | 0.79 | 0.70 | 0.95 | 1.04 | 1.01 | 0.95 | 0.89 | 0.89 | 1.05 | 0.73 | 0.91 | 2.16 | 0.85 | 1.08 |

At 2920 K:

| r (Å) | Mo–Mo | Mo–Sr | Mo–Ba | Mo–Pb | Mo–O | Sr–Sr | Sr–Ba | Sr–Pb | Sr–O | Ba–Ba | Ba–Pb | Ba–O | Pb–Pb | Pb–O | O–O |
| --- | --- | --- | --- | --- | --- | --- | --- | --- | --- | --- | --- | --- | --- | --- | --- |
| 1.55 | 0 | 0 | 0 | 0 | 0.34 | 0 | 0 | 0 | 0 | 0 | 0 | 0 | 0 | 0 | 0 |
| 1.65 | 0 | 0 | 0 | 0 | 4.14 | 0 | 0 | 0 | 0 | 0 | 0 | 0 | 0 | 0 | 0 |
| 1.75 | 0 | 0 | 0 | 0 | 9.91 | 0 | 0 | 0 | 0 | 0 | 0 | 0 | 0 | 0.01 | 0 |
| 1.85 | 0 | 0 | 0 | 0 | 8.44 | 0 | 0 | 0 | 0.01 | 0 | 0 | 0 | 0 | 0.03 | 0 |
| 1.95 | 0 | 0 | 0 | 0 | 4.75 | 0 | 0 | 0 | 0.09 | 0 | 0 | 0.01 | 0 | 0.20 | 0 |
| 2.05 | 0.03 | 0 | 0 | 0 | 2.40 | 0 | 0 | 0 | 0.50 | 0 | 0 | 0.09 | 0 | 0.41 | 0.03 |
| 2.15 | 0.12 | 0 | 0 | 0 | 1.34 | 0 | 0 | 0 | 1.28 | 0 | 0 | 0.34 | 0 | 0.60 | 0.08 |
| 2.25 | 0.35 | 0 | 0 | 0 | 0.81 | 0 | 0 | 0 | 2.28 | 0 | 0 | 0.88 | 0 | 0.73 | 0.18 |
| 2.35 | 0.70 | 0 | 0 | 0.01 | 0.52 | 0 | 0 | 0 | 2.90 | 0 | 0 | 1.55 | 0.03 | 0.82 | 0.38 |
| 2.45 | 1.02 | 0 | 0 | 0.06 | 0.35 | 0 | 0 | 0 | 2.93 | 0 | 0 | 2.17 | 0.14 | 0.73 | 0.73 |
| 2.55 | 1.32 | 0 | 0 | 0.23 | 0.30 | 0 | 0 | 0 | 2.65 | 0 | 0 | 2.33 | 0.37 | 0.77 | 1.13 |
| 2.65 | 1.58 | 0.01 | 0 | 0.51 | 0.26 | 0 | 0 | 0.01 | 2.37 | 0 | 0 | 2.43 | 1.32 | 0.72 | 1.55 |
| 2.75 | 1.73 | 0.05 | 0.01 | 0.77 | 0.27 | 0 | 0 | 0.01 | 2.00 | 0 | 0 | 2.25 | 2.30 | 0.75 | 1.94 |
| 2.85 | 1.51 | 0.15 | 0.03 | 1.09 | 0.26 | 0.04 | 0 | 0.10 | 1.71 | 0 | 0.02 | 1.92 | 4.28 | 0.74 | 2.07 |
| 2.95 | 1.35 | 0.31 | 0.08 | 1.11 | 0.31 | 0.02 | 0 | 0.12 | 1.38 | 0 | 0.04 | 1.85 | 5.65 | 0.72 | 2.10 |
| 3.05 | 1.30 | 0.64 | 0.25 | 1.06 | 0.35 | 0.06 | 0.02 | 0.30 | 1.19 | 0 | 0.11 | 1.46 | 5.90 | 0.70 | 1.88 |
| 3.15 | 1.18 | 1.13 | 0.51 | 1.20 | 0.43 | 0.06 | 0.06 | 0.38 | 1.03 | 0 | 0.24 | 1.31 | 6.09 | 0.74 | 1.64 |
| 3.25 | 1.05 | 1.61 | 0.89 | 1.22 | 0.47 | 0.14 | 0.13 | 0.47 | 1.00 | 0.07 | 0.29 | 1.15 | 5.55 | 0.74 | 1.38 |
| 3.35 | 1.01 | 1.98 | 1.24 | 1.20 | 0.55 | 0.19 | 0.18 | 0.52 | 0.80 | 0.11 | 0.47 | 1.06 | 5.30 | 0.74 | 1.18 |
| 3.45 | 0.96 | 2.21 | 1.71 | 1.19 | 0.64 | 0.29 | 0.29 | 0.65 | 0.79 | 0.22 | 0.57 | 0.90 | 4.54 | 0.80 | 1.02 |
| 3.55 | 0.93 | 2.32 | 1.90 | 1.15 | 0.70 | 0.72 | 0.47 | 0.76 | 0.73 | 0.18 | 0.71 | 0.91 | 4.40 | 0.75 | 0.95 |
| 3.65 | 0.97 | 2.57 | 2.21 | 1.17 | 0.75 | 0.86 | 0.51 | 0.80 | 0.74 | 0.35 | 0.88 | 0.86 | 3.38 | 0.78 | 0.91 |
| 3.75 | 0.86 | 2.60 | 2.29 | 1.22 | 0.83 | 1.02 | 0.64 | 0.88 | 0.77 | 0.49 | 0.81 | 0.81 | 3.24 | 0.80 | 0.87 |
| 3.85 | 0.79 | 2.39 | 2.41 | 1.13 | 0.88 | 1.02 | 0.85 | 0.89 | 0.81 | 0.59 | 0.91 | 0.83 | 3.06 | 0.79 | 0.85 |
| 3.95 | 0.81 | 2.42 | 2.36 | 1.16 | 0.96 | 1.02 | 0.99 | 0.80 | 0.77 | 0.75 | 0.86 | 0.82 | 3.09 | 0.79 | 0.82 |
| 4.05 | 0.77 | 2.19 | 2.42 | 1.08 | 1.00 | 1.14 | 0.98 | 0.96 | 0.85 | 0.84 | 0.92 | 0.84 | 2.58 | 0.76 | 0.80 |
| 4.15 | 0.72 | 1.87 | 2.14 | 1.02 | 1.04 | 1.09 | 1.23 | 0.79 | 0.86 | 1.06 | 0.95 | 0.84 | 2.31 | 0.81 | 0.82 |
| 4.25 | 0.76 | 1.71 | 2.06 | 1.08 | 1.06 | 1.30 | 1.25 | 0.80 | 0.91 | 1.05 | 0.96 | 0.89 | 2.23 | 0.79 | 0.82 |
| 4.35 | 0.81 | 1.46 | 1.87 | 0.97 | 1.08 | 1.32 | 1.33 | 0.82 | 0.97 | 1.21 | 0.87 | 0.90 | 1.98 | 0.82 | 0.83 |
| 4.45 | 0.79 | 1.26 | 1.49 | 0.94 | 1.08 | 1.17 | 1.35 | 0.84 | 1.08 | 0.99 | 0.88 | 0.96 | 2.30 | 0.82 | 0.86 |
| 4.55 | 0.84 | 1.02 | 1.40 | 0.95 | 1.09 | 1.34 | 1.32 | 0.78 | 1.16 | 1.32 | 0.74 | 1.02 | 1.92 | 0.84 | 0.89 |
| 4.65 | 0.81 | 0.90 | 1.14 | 0.93 | 1.09 | 1.37 | 1.37 | 0.83 | 1.15 | 1.38 | 0.69 | 1.09 | 1.92 | 0.82 | 0.91 |
| 4.75 | 0.90 | 0.83 | 1.05 | 0.90 | 1.06 | 1.11 | 1.32 | 0.80 | 1.27 | 1.17 | 0.89 | 1.11 | 1.73 | 0.87 | 0.93 |
| 4.85 | 0.92 | 0.74 | 0.92 | 0.89 | 1.08 | 1.33 | 1.22 | 0.73 | 1.30 | 1.24 | 0.74 | 1.18 | 1.77 | 0.89 | 0.96 |
| 4.95 | 0.99 | 0.69 | 0.87 | 0.92 | 1.06 | 1.27 | 1.24 | 0.79 | 1.29 | 1.20 | 0.83 | 1.25 | 1.60 | 0.89 | 0.99 |
| 5.05 | 1.01 | 0.63 | 0.79 | 0.91 | 1.04 | 0.99 | 1.18 | 0.69 | 1.31 | 1.28 | 0.79 | 1.27 | 1.71 | 0.89 | 1.00 |
| 5.15 | 1.05 | 0.65 | 0.75 | 0.92 | 1.03 | 1.11 | 1.08 | 0.76 | 1.27 | 1.23 | 0.82 | 1.28 | 1.70 | 0.87 | 1.02 |
| 5.25 | 1.04 | 0.69 | 0.77 | 0.93 | 1.00 | 1.08 | 1.22 | 0.72 | 1.25 | 1.14 | 0.82 | 1.23 | 1.70 | 0.90 | 1.04 |
| 5.35 | 1.08 | 0.64 | 0.73 | 0.91 | 1.00 | 0.96 | 1.11 | 0.73 | 1.16 | 1.15 | 0.80 | 1.22 | 1.69 | 0.91 | 1.06 |
| 5.45 | 1.15 | 0.72 | 0.72 | 0.92 | 0.99 | 0.99 | 1.11 | 0.71 | 1.09 | 1.12 | 0.77 | 1.16 | 1.80 | 0.88 | 1.08 |
| 5.55 | 1.12 | 0.69 | 0.73 | 0.97 | 1.00 | 0.89 | 1.02 | 0.80 | 1.05 | 1.06 | 0.80 | 1.13 | 1.75 | 0.90 | 1.08 |
| 5.65 | 1.15 | 0.76 | 0.70 | 0.87 | 1.00 | 1.00 | 1.05 | 0.77 | 1.01 | 0.93 | 0.76 | 1.06 | 1.69 | 0.88 | 1.08 |
| 5.75 | 1.15 | 0.79 | 0.74 | 0.96 | 1.01 | 1.06 | 0.95 | 0.86 | 0.95 | 0.97 | 0.78 | 1.04 | 1.65 | 0.90 | 1.07 |
| 5.85 | 1.15 | 0.79 | 0.76 | 0.99 | 1.02 | 0.99 | 1.01 | 0.88 | 0.92 | 1.12 | 0.77 | 0.99 | 1.75 | 0.91 | 1.07 |
| 5.95 | 1.13 | 0.81 | 0.80 | 0.98 | 1.03 | 1.00 | 1.03 | 0.85 | 0.89 | 1.00 | 0.82 | 0.97 | 1.81 | 0.92 | 1.05 |

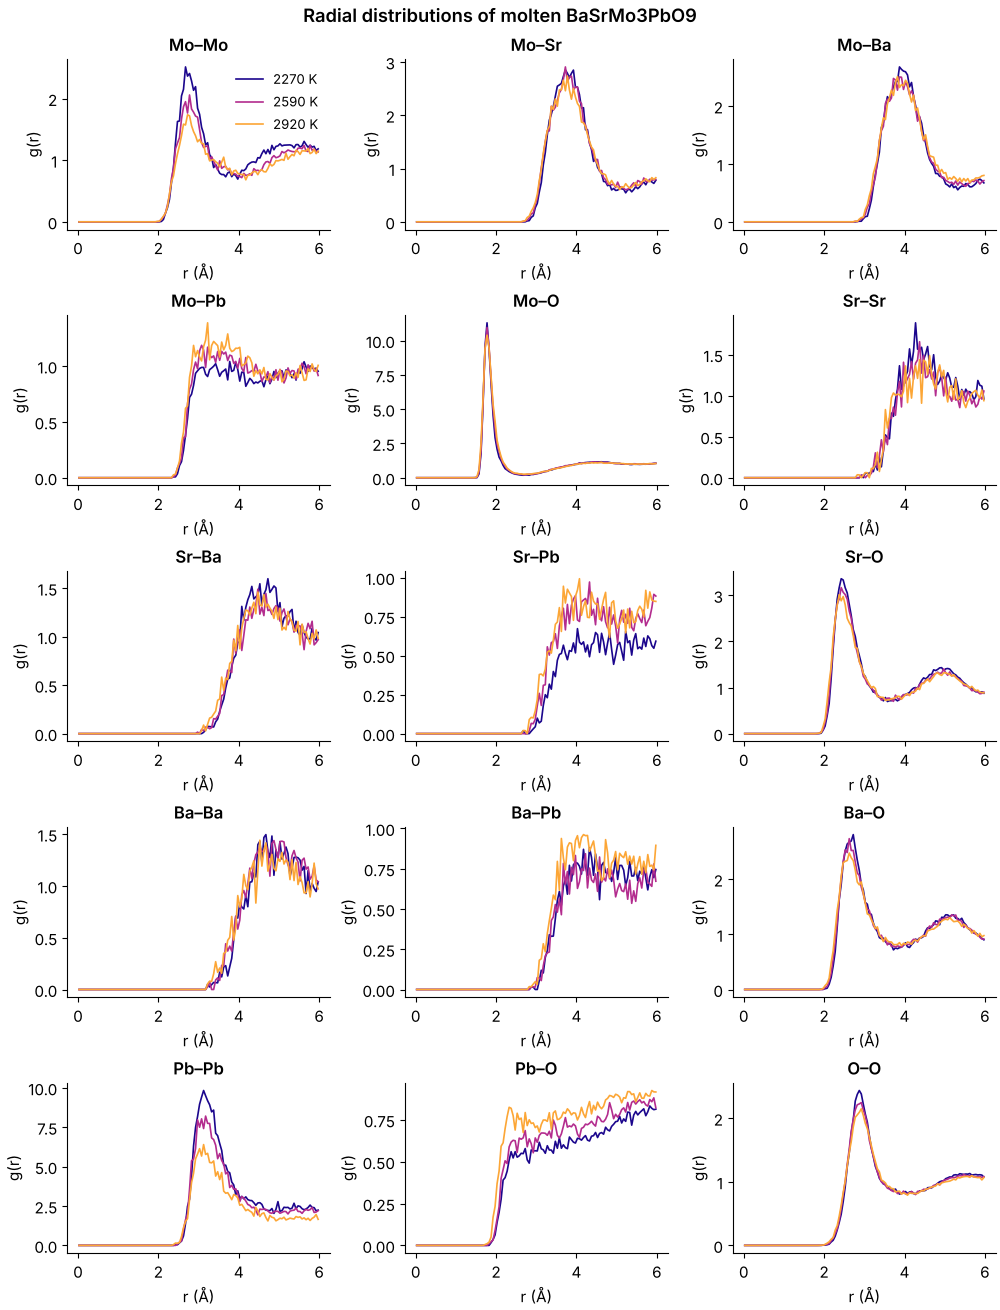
The radial distribution of each pair of elements in molten BaSrMo3PbO9, at 2270, 2590 and 2920 K.

The number of neighbours is the integral of 4πr²ρ g(r) out to the minimum after the first peak, on the finer steps. A peak under 0.8 doesn't count, and a pair is left out unless g(r), smoothed, then falls to under 1 and under 0.6 of the peak within the range gathered.

| T (K) | Pair | Peak (Å) | Height | Minimum (Å) | Of the second round the first | Of the first round the second |
| --- | --- | --- | --- | --- | --- | --- |
| 2270 | Mo–Mo | 2.68 | 2.5 | 3.95 | 2.40 | 2.40 |
| 2590 | Mo–Mo | 2.78 | 2.1 | 4.05 | 2.27 | 2.27 |
| 2920 | Mo–Mo | 2.73 | 1.7 | 4.20 | 2.23 | 2.23 |
| 2270 | Mo–Sr | 3.73 | 2.8 | 5.30 | 2.16 | 6.48 |
| 2590 | Mo–Sr | 3.73 | 2.9 | 5.25 | 2.05 | 6.16 |
| 2920 | Mo–Sr | 3.78 | 2.7 | 5.10 | 1.82 | 5.46 |
| 2270 | Mo–Ba | 3.88 | 2.7 | 5.35 | 2.17 | 6.50 |
| 2590 | Mo–Ba | 3.88 | 2.5 | 5.55 | 2.21 | 6.64 |
| 2920 | Mo–Ba | 3.83 | 2.5 | 5.65 | 2.25 | 6.75 |
| 2270 | Mo–O | 1.78 | 11.3 | 2.70 | 3.69 | 1.23 |
| 2590 | Mo–O | 1.78 | 11.0 | 2.75 | 3.79 | 1.26 |
| 2920 | Mo–O | 1.78 | 10.4 | 2.75 | 3.75 | 1.25 |
| 2270 | Sr–O | 2.43 | 3.4 | 3.70 | 7.03 | 0.78 |
| 2590 | Sr–O | 2.43 | 3.2 | 3.70 | 6.59 | 0.73 |
| 2920 | Sr–O | 2.38 | 3.0 | 3.60 | 5.89 | 0.65 |
| 2270 | Ba–O | 2.73 | 2.8 | 3.85 | 7.42 | 0.82 |
| 2590 | Ba–O | 2.62 | 2.7 | 3.80 | 6.84 | 0.76 |
| 2920 | Ba–O | 2.62 | 2.5 | 3.85 | 6.62 | 0.74 |
| 2270 | O–O | 2.88 | 2.4 | 3.95 | 7.19 | 7.19 |
| 2590 | O–O | 2.93 | 2.2 | 4.05 | 7.24 | 7.24 |
| 2920 | O–O | 2.93 | 2.1 | 4.10 | 7.05 | 7.05 |

## Diffusion

The mean squared displacement of Mo, in Å²:

| Time (ps) | 2270 K | 2590 K | 2920 K |
| --- | --- | --- | --- |
| 0.1 | 0.30 | 0.36 | 0.42 |
| 0.2 | 0.72 | 0.90 | 1.11 |
| 0.3 | 1.10 | 1.43 | 1.82 |
| 0.4 | 1.46 | 1.94 | 2.53 |
| 0.7 | 2.40 | 3.38 | 4.64 |
| 1.2 | 3.79 | 5.64 | 8.09 |
| 1.9 | 5.53 | 8.74 | 12.85 |
| 3.1 | 8.24 | 13.90 | 20.75 |
| 5.0 | 12.38 | 22.23 | 33.51 |
| 7.5 | 17.98 | 33.34 | 50.19 |
| 10.0 | 23.48 | 44.61 | 65.86 |
| 12.5 | 28.92 | 55.42 | 81.69 |
| 15.0 | 34.22 | 67.28 | 98.40 |
| 17.5 | 40.37 | 79.19 | 114.66 |
| 20.0 | 46.18 | 90.99 | 128.61 |

The mean squared displacement of Sr, in Å²:

| Time (ps) | 2270 K | 2590 K | 2920 K |
| --- | --- | --- | --- |
| 0.1 | 0.45 | 0.53 | 0.62 |
| 0.2 | 1.05 | 1.31 | 1.59 |
| 0.3 | 1.56 | 1.98 | 2.49 |
| 0.4 | 2.01 | 2.60 | 3.36 |
| 0.7 | 3.18 | 4.35 | 5.83 |
| 1.2 | 4.89 | 7.14 | 9.77 |
| 1.9 | 7.14 | 10.85 | 15.47 |
| 3.1 | 10.68 | 17.27 | 25.25 |
| 5.0 | 16.36 | 28.30 | 40.36 |
| 7.5 | 24.19 | 42.90 | 59.55 |
| 10.0 | 31.84 | 59.13 | 78.59 |
| 12.5 | 38.45 | 76.33 | 97.50 |
| 15.0 | 44.64 | 94.62 | 116.36 |
| 17.5 | 51.44 | 114.06 | 135.41 |
| 20.0 | 56.93 | 134.18 | 152.62 |

The mean squared displacement of Ba, in Å²:

| Time (ps) | 2270 K | 2590 K | 2920 K |
| --- | --- | --- | --- |
| 0.1 | 0.34 | 0.39 | 0.44 |
| 0.2 | 0.94 | 1.12 | 1.30 |
| 0.3 | 1.49 | 1.84 | 2.17 |
| 0.4 | 1.98 | 2.51 | 3.00 |
| 0.7 | 3.20 | 4.28 | 5.36 |
| 1.2 | 4.89 | 6.88 | 9.18 |
| 1.9 | 7.03 | 10.51 | 14.56 |
| 3.1 | 10.57 | 16.38 | 23.52 |
| 5.0 | 15.99 | 25.31 | 38.00 |
| 7.5 | 23.08 | 37.18 | 57.62 |
| 10.0 | 29.62 | 49.07 | 76.95 |
| 12.5 | 35.84 | 60.19 | 96.41 |
| 15.0 | 42.34 | 72.83 | 116.48 |
| 17.5 | 50.83 | 88.49 | 137.24 |
| 20.0 | 60.69 | 106.48 | 155.34 |

The mean squared displacement of Pb, in Å²:

| Time (ps) | 2270 K | 2590 K | 2920 K |
| --- | --- | --- | --- |
| 0.1 | 0.24 | 0.28 | 0.32 |
| 0.2 | 0.79 | 0.91 | 1.08 |
| 0.3 | 1.44 | 1.69 | 2.03 |
| 0.4 | 2.11 | 2.52 | 3.08 |
| 0.7 | 4.17 | 5.16 | 6.46 |
| 1.2 | 7.53 | 9.68 | 12.16 |
| 1.9 | 11.87 | 15.70 | 19.95 |
| 3.1 | 18.37 | 24.85 | 32.58 |
| 5.0 | 27.02 | 37.84 | 50.96 |
| 7.5 | 37.38 | 53.29 | 72.10 |
| 10.0 | 47.29 | 65.85 | 93.25 |
| 12.5 | 55.92 | 76.63 | 115.56 |
| 15.0 | 62.15 | 84.84 | 133.66 |
| 17.5 | 70.44 | 93.49 | 149.66 |
| 20.0 | 79.41 | 103.92 | 160.56 |

The mean squared displacement of O, in Å²:

| Time (ps) | 2270 K | 2590 K | 2920 K |
| --- | --- | --- | --- |
| 0.1 | 0.87 | 1.03 | 1.25 |
| 0.2 | 1.81 | 2.20 | 2.72 |
| 0.3 | 2.59 | 3.22 | 4.03 |
| 0.4 | 3.28 | 4.14 | 5.23 |
| 0.7 | 5.05 | 6.59 | 8.50 |
| 1.2 | 7.46 | 10.10 | 13.38 |
| 1.9 | 10.20 | 14.47 | 19.57 |
| 3.1 | 14.14 | 21.32 | 29.51 |
| 5.0 | 19.73 | 31.79 | 45.12 |
| 7.5 | 26.61 | 45.18 | 64.54 |
| 10.0 | 33.13 | 58.24 | 83.89 |
| 12.5 | 39.24 | 71.11 | 103.71 |
| 15.0 | 45.19 | 84.44 | 123.54 |
| 17.5 | 51.40 | 97.90 | 142.63 |
| 20.0 | 57.95 | 112.25 | 161.96 |

D is a sixth of the slope between a tenth and four tenths of the run, with an error from resampling the atoms. The table has it in 10⁻⁵ cm²/s, which is a tenth of an Å²/ps.

| Element | 2270 K | 2590 K | 2920 K |
| --- | --- | --- | --- |
| Mo | 3.74 ± 0.21 | 7.63 ± 0.40 | 10.64 ± 0.71 |
| Sr | 4.50 ± 0.49 | 11.80 ± 1.58 | 12.53 ± 1.12 |
| Ba | 4.82 ± 0.58 | 8.81 ± 0.95 | 13.11 ± 1.42 |
| Pb | 5.67 ± 0.68 | 7.09 ± 1.32 | 12.48 ± 1.48 |
| O | 4.20 ± 0.16 | 8.88 ± 0.33 | 13.01 ± 0.53 |

## Ionic conductivity

If the ions moved independently with their nominal charges, σ would be Σ N q² D / (V kT), which is 16.02 S/cm when q is in e, D in Å²/ps, V in Å³ and kT in eV. At 2270 K that is 16.02 × (96 × 4² × 0.3736 + 32 × 2² × 0.4500 + 32 × 2² × 0.4817 + 32 × 2² × 0.5670 + 288 × 2² × 0.4197)/(10433 × 0.1956) = 9.81 S/cm. Ions that are bound in a complex move together and carry less. So the second value uses the growth of the squared total dipole, Σ q r, between 1 and 3 ps, in the place of 6 t Σ N q² D. Its error is from five blocks.

| T (K) | Independent (S/cm) | Dipole's growth over 6 t V (e²/Å ps) | Together (S/cm) |
| --- | --- | --- | --- |
| 2270 | 9.81 ± 0.31 | 1.59e-1 ± 3.74e-2 | 13.04 ± 3.06 |
| 2590 | 16.79 ± 0.52 | 1.30e-1 ± 3.15e-2 | 9.35 ± 2.26 |
| 2920 | 20.00 ± 0.71 | 2.08e-1 ± 8.42e-2 | 13.26 ± 5.36 |

## Viscosity

The viscosity is V/kT times the integral of a shear stress's correlation with itself. Five independent shear stresses were followed, each in two halves of the run, and the error is the standard error of those ten. The table has the integral in mPa s against its upper limit.

| Limit (ps) | 2270 K | 2590 K | 2920 K |
| --- | --- | --- | --- |
| 0.2 | 1.08 ± 0.07 | 0.92 ± 0.05 | 0.81 ± 0.04 |
| 0.4 | 1.28 ± 0.12 | 1.05 ± 0.09 | 0.86 ± 0.07 |
| 0.6 | 1.33 ± 0.18 | 1.09 ± 0.10 | 0.91 ± 0.11 |
| 0.8 | 1.43 ± 0.22 | 1.19 ± 0.10 | 0.92 ± 0.12 |
| 1.0 | 1.56 ± 0.27 | 1.24 ± 0.11 | 0.95 ± 0.11 |
| 1.2 | 1.66 ± 0.32 | 1.29 ± 0.12 | 0.98 ± 0.11 |
| 1.4 | 1.74 ± 0.37 | 1.22 ± 0.13 | 0.92 ± 0.09 |
| 1.6 | 1.80 ± 0.42 | 1.22 ± 0.16 | 0.88 ± 0.10 |
| 1.8 | 1.70 ± 0.42 | 1.17 ± 0.18 | 0.88 ± 0.10 |
| 2.0 | 1.73 ± 0.41 | 1.11 ± 0.18 | 0.80 ± 0.10 |
| 2.2 | 1.83 ± 0.45 | 1.13 ± 0.20 | 0.75 ± 0.12 |
| 2.4 | 1.81 ± 0.49 | 1.12 ± 0.20 | 0.68 ± 0.14 |
| 2.6 | 1.84 ± 0.52 | 1.21 ± 0.18 | 0.77 ± 0.14 |
| 2.8 | 1.93 ± 0.53 | 1.20 ± 0.18 | 0.74 ± 0.14 |
| 3.0 | 2.03 ± 0.56 | 1.22 ± 0.22 | 0.78 ± 0.15 |
| 3.2 | 2.00 ± 0.58 | 1.22 ± 0.25 | 0.86 ± 0.13 |
| 3.4 | 1.94 ± 0.60 | 1.27 ± 0.28 | 0.91 ± 0.12 |
| 3.6 | 1.88 ± 0.62 | 1.21 ± 0.27 | 0.87 ± 0.13 |
| 3.8 | 1.98 ± 0.62 | 1.26 ± 0.27 | 0.86 ± 0.12 |
| 4.0 | 2.05 ± 0.62 | 1.24 ± 0.30 | 0.84 ± 0.13 |

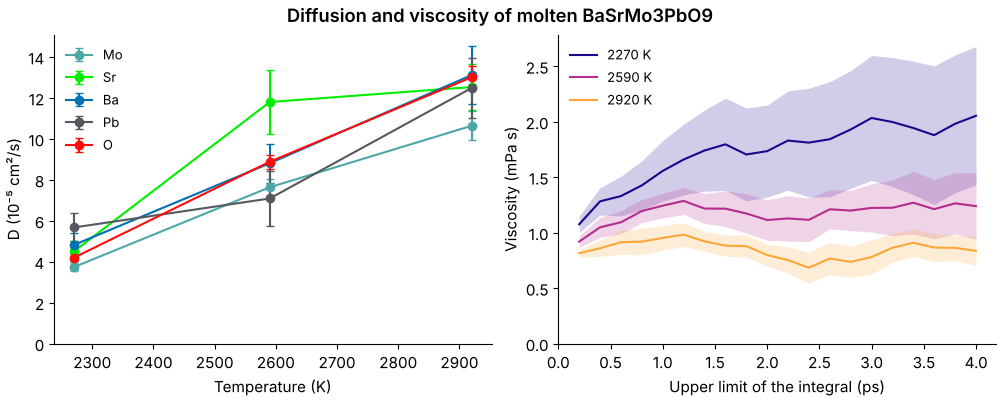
Each element's diffusion coefficient in molten BaSrMo3PbO9 against temperature (left), and the Green–Kubo integral of its shear stress with its standard error (right). Its noise grows with the limit, so a viscosity is read from the first stretch that rises by under 15%, if there is one, and leaves out any later drift.

Noise grows with the limit, so the value taken is the mean over the first stretch, from 0.6, 1, 1.4 or 2 ps to twice that, in which the integral rises by under 15%. Half that stretch's change is added to its error in quadrature. Failing such a stretch the last is used, and gives only a lower limit if the rise is larger than the error. At 2270 K it is 1.70 ± 0.38 mPa s, from 1 to 2 ps. At 2590 K it is 1.21 ± 0.16 mPa s, from 1 to 2 ps. At 2920 K it is 0.94 ± 0.12 mPa s, from 0.6 to 1.2 ps.
